# Compression and biaxial strain: Na4Li4In5Cu5P6, polymorph S4

The nominal charges in Na4Li4In5Cu5P6 are Na +1, Li +1, In +1, Cu +1 and P -3.

## Compression and biaxial strain of Na4Li4In5Cu5P6, polymorph S4

The elastic constants hold for small strains. These calculations go further, to see how the crystal stiffens under pressure, which of its bonds give way, and what it would cost to hold it to a substrate.

The values are for this polymorph's structure S3.

### The set-up

The settings and the unstrained structure are those of the elastic constants: VASP with plane waves up to 600 eV and r²SCAN+rVV10, in a cell of 48 atoms with a 10×3×3 k-mesh. In this calculation the cell at rest has no gap, so every cell's levels are filled by linear tetrahedra, whether or not its distortion opens one. There is no spin polarisation or spin–orbit coupling. Normal stresses first have the finite basis's offset taken off, which the strained cells put at 0.272 GPa, with tension positive, times the unstrained volume over the cell's own. The unstrained cell keeps a stress of -0.022 -0.015 -0.018 -0.001 0.001 0.002 GPa, with tension positive and in the order xx, yy, zz, yz, xz, xy. All pressures, stresses and energies here are counted from the unstrained cell's. A relaxation starts from a guess in the open learned potential PET-OMat, as far as that stays near the start, and DFT takes it to forces under 10 meV/Å, or 20 after eight points. One that doesn't get there may end by repeating its best geometry. For each point the listings have VASP's last cycle, its energy in eV and its stress, and then the largest force. The stress is in kbar, in the order xx, yy, zz, xy, yz, zx, and is positive in compression, so a tenth of the mean of the first three is a pressure in GPa. The unstrained cell's last point was:

```
DAV:  14    -0.511352686824E+03   -0.87530E-08   -0.10938E-07 13110   0.451E-03
   1 F= -.51135269E+03 E0= -.51135269E+03  d E =0.000000E+00
  in kB      -2.49607    -2.56895    -2.54330    -0.02137     0.00850    -0.00699
```

### Under pressure

At each pressure the cell and the atoms relax to the least enthalpy, E + PV. The cell keeps its atoms and whatever symmetry it has, so a transition that needs a larger or less symmetric one would not show. Space groups are those found within 0.01 Å.

At a target of 1.00 GPa the points were:

```
point 1
DAV:  21    -0.511292583773E+03   -0.14649E-05   -0.12383E-06 15225   0.164E-02
   1 F= -.51129258E+03 E0= -.51129258E+03  d E =0.000000E+00
  in kB       7.64943     7.22238     7.43049    -0.02882    -0.03832     0.00986
  largest force 37.3 meV/Å
point 2
DAV:  17    -0.511296841295E+03    0.14382E-05   -0.14077E-05 27180   0.590E-02
   1 F= -.51129684E+03 E0= -.51129684E+03  d E =0.000000E+00
  in kB       7.90284     7.73176     7.65362    -0.02916    -0.35856    -0.01871
  largest force 91.3 meV/Å
point 3
DAV:  16    -0.511300020729E+03   -0.26149E-06   -0.91754E-06 22230   0.565E-02
   1 F= -.51130002E+03 E0= -.51130002E+03  d E =0.000000E+00
  in kB       7.26254     7.32785     7.31957    -0.02947     0.04542    -0.02044
  largest force 32.8 meV/Å
point 4
DAV:  15    -0.511301757435E+03    0.56562E-06   -0.90441E-07 15045   0.158E-02
   1 F= -.51130176E+03 E0= -.51130176E+03  d E =0.000000E+00
  in kB       7.19102     7.14708     7.15857    -0.01701     0.01889    -0.00515
  largest force 23.6 meV/Å
point 5
DAV:  12    -0.511299881015E+03   -0.22019E-05   -0.73737E-06 20085   0.604E-02
   1 F= -.51129988E+03 E0= -.51129988E+03  d E =0.000000E+00
  in kB       7.59910     7.52393     7.54003    -0.02796     0.00112    -0.00076
  largest force 11.6 meV/Å
point 6
DAV:  12    -0.511299706468E+03   -0.17767E-06   -0.40080E-06 16545   0.312E-02
   1 F= -.51129971E+03 E0= -.51129971E+03  d E =0.000000E+00
  in kB       7.28926     7.20649     7.23909    -0.01522     0.01546    -0.00811
  largest force 27.4 meV/Å
point 7
DAV:  12    -0.511300338430E+03   -0.77539E-06   -0.17023E-06 15090   0.212E-02
   1 F= -.51130034E+03 E0= -.51130034E+03  d E =0.000000E+00
  in kB       7.33922     7.28194     7.28361    -0.02389     0.00625    -0.00313
  largest force 4.9 meV/Å
```

The last point's cell, positions and forces are:

```
  volume of cell :      863.39
      direct lattice vectors                 reciprocal lattice vectors
     4.028872855  0.000679077  0.000310253     0.248207945  0.002393801  0.000394609
    -0.137966638 14.304367854  0.006608847    -0.000011797  0.069908518  0.000184349
    -0.023436836 -0.039510002 14.981379119    -0.000005135 -0.000030889  0.066749440

 POSITION                                       TOTAL-FORCE (eV/Angst)
 -----------------------------------------------------------------------------------
      1.96842      2.88816      9.48514        -0.003193      0.001295     -0.002592
      3.95372      2.08494      2.11064         0.001168     -0.001720      0.001678
      3.92706      6.82432     13.58401         0.003294     -0.001712     -0.000804
     -0.05404      5.26782      7.23364        -0.000426      0.000129     -0.003228
      1.94294      9.71571      0.71512        -0.000269      0.001435     -0.000940
     -0.05268     12.33392      3.23722         0.002018     -0.000223     -0.000760
     -0.08480     12.17497      7.67649         0.000883      0.000855      0.000342
     -0.04328      9.90372     13.98561         0.000759     -0.001626     -0.002659
      3.98064      2.44255      5.01978        -0.000729      0.000682      0.001343
      1.95890      0.29032      3.50676        -0.000050     -0.000553     -0.000218
      2.01266      0.67455      7.18317        -0.001465      0.000172      0.000711
      3.95682      5.27788      1.89717         0.000899     -0.000465      0.000460
     -0.08083      9.46583      5.11790         0.000072     -0.000518      0.000055
      1.94486      7.79911      3.05729         0.000417     -0.000515      0.000474
      1.94769      7.44977      6.84651        -0.000831      0.002041     -0.000450
     -0.09450     12.11740     11.82207         0.000518     -0.000633      0.000257
      3.69903     14.01962      1.44939         0.000098     -0.000660     -0.000152
      1.94516      3.11563      2.98789         0.000171     -0.000178      0.000110
     -0.05924      6.54167      4.85897         0.000082     -0.000145     -0.000484
      1.96941      3.58275      7.05306        -0.000623      0.000058      0.000491
      3.98508      1.21406      9.47960        -0.000559      0.000006     -0.000131
      1.91042      5.25565     14.29818         0.000402     -0.000067      0.000176
     -0.06962      8.19716      0.83429         0.000278      0.000013      0.000327
      1.93570     10.74702      3.12189         0.000626     -0.000435      0.000004
     -0.09995     13.67987      5.54432        -0.000138     -0.000215     -0.000228
      1.92937     10.23717      7.16736         0.000172     -0.000185     -0.000115
     -0.07011      7.39960      8.87399        -0.000313      0.000318     -0.000374
      2.04421     11.56920     13.90755         0.000101     -0.000365     -0.000044
      3.92054      4.06170     13.97386        -0.001161     -0.000061     -0.001317
      1.94309      7.31872      0.24562         0.000822      0.000894      0.000879
      3.98640      2.80668      7.83271        -0.002120      0.002843      0.002517
      3.88083      1.20802     14.42807        -0.000457     -0.000513     -0.000036
      0.12457     12.54957     14.68513        -0.000116      0.000405     -0.000240
      2.25380     12.13004      1.29598         0.000143      0.000028     -0.000255
      1.82117      0.22867      0.60164        -0.000181     -0.000700     -0.000882
     -0.07939      9.99060      2.26674         0.000241      0.000471     -0.000594
     -0.08354      9.60116      8.17891         0.000415     -0.001925     -0.000319
      1.95480     10.02265     12.24945        -0.000866     -0.000629      0.001308
      1.91587      2.87689      0.32818         0.000814     -0.001347      0.000665
      1.95685      4.95398      4.78903        -0.000136     -0.000373     -0.000375
      1.96065     -0.02387     12.96564         0.000201     -0.001461      0.000798
      1.92472      4.36842     11.88859         0.000419      0.001188      0.001536
      3.94358      2.20754     11.93930        -0.000023     -0.001273      0.000600
      1.83884     13.91874     10.11548        -0.000834     -0.000017      0.000670
      1.92895     12.08080      5.38863        -0.000150     -0.000859     -0.000241
     -0.06216      8.95585     11.06044        -0.000076      0.003196     -0.001572
      1.92577     10.99179      9.68084        -0.000078     -0.000132      0.000210
      1.94628      6.60918     10.27182        -0.000220      0.003475      0.003401
 -----------------------------------------------------------------------------------
    total drift:                                0.017989     -0.001354     -0.017347
```

At a target of 3.00 GPa the points were:

```
point 1
DAV:  17    -0.510873363626E+03   -0.35728E-06   -0.11686E-06 16125   0.182E-02
   1 F= -.51087336E+03 E0= -.51087336E+03  d E =0.000000E+00
  in kB      26.90243    26.26317    27.14380    -0.01778    -0.34337     0.01412
  largest force 132.9 meV/Å
point 2
DAV:  17    -0.510897426558E+03   -0.17208E-05   -0.13360E-06 15180   0.188E-02
   1 F= -.51089743E+03 E0= -.51089743E+03  d E =0.000000E+00
  in kB      27.18708    27.19043    27.15305    -0.03765     0.01081     0.02579
  largest force 28.8 meV/Å
point 3
DAV:  12    -0.510894474772E+03    0.13410E-05   -0.15595E-06 15180   0.253E-02
   1 F= -.51089447E+03 E0= -.51089447E+03  d E =0.000000E+00
  in kB      27.63501    27.63871    27.64807    -0.02139     0.01993    -0.01438
  largest force 22.8 meV/Å
point 4
DAV:  15    -0.510902288979E+03   -0.16078E-05   -0.84138E-07 14955   0.182E-02
   1 F= -.51090229E+03 E0= -.51090229E+03  d E =0.000000E+00
  in kB      27.25865    27.15612    27.24680    -0.03343     0.00827    -0.03876
  largest force 27.8 meV/Å
point 5
DAV:  17    -0.510902294614E+03   -0.56965E-06   -0.83826E-07 16125   0.159E-02
   1 F= -.51090229E+03 E0= -.51090229E+03  d E =0.000000E+00
  in kB      27.29116    27.18996    27.28117    -0.03339     0.00831    -0.03884
  largest force 28.1 meV/Å
point 6
DAV:  15    -0.510910824286E+03    0.23758E-05   -0.48004E-06 21000   0.239E-02
   1 F= -.51091082E+03 E0= -.51091082E+03  d E =0.000000E+00
  in kB      27.21935    27.37603    27.24084    -0.02488     0.03540    -0.04120
  largest force 39.5 meV/Å
point 7
DAV:  17    -0.510922498239E+03   -0.90821E-06   -0.11697E-05 25770   0.395E-02
   1 F= -.51092250E+03 E0= -.51092250E+03  d E =0.000000E+00
  in kB      27.44964    27.81962    27.32892    -0.01857     0.09602     0.05380
  largest force 45.3 meV/Å
point 8
DAV:  15    -0.510938985336E+03   -0.21514E-05   -0.11316E-06 15180   0.151E-02
   1 F= -.51093899E+03 E0= -.51093899E+03  d E =0.000000E+00
  in kB      27.38634    27.45970    27.15952    -0.00953     0.10175     0.01880
  largest force 39.8 meV/Å
point 9
DAV:  14    -0.510944470355E+03   -0.93879E-06   -0.10348E-06 15180   0.185E-02
   1 F= -.51094447E+03 E0= -.51094447E+03  d E =0.000000E+00
  in kB      27.22828    27.13232    27.28968     0.01192     0.00348    -0.02425
  largest force 40.5 meV/Å
point 10
DAV:  12    -0.510943138409E+03   -0.78728E-06   -0.11166E-06 14820   0.264E-02
   1 F= -.51094314E+03 E0= -.51094314E+03  d E =0.000000E+00
  in kB      27.48821    27.47638    27.50925    -0.01833    -0.00250    -0.02091
  largest force 16.3 meV/Å
```

The last point's cell, positions and forces are:

```
  volume of cell :      834.69
      direct lattice vectors                 reciprocal lattice vectors
     3.993913973  0.003779679  0.000340727     0.250378812  0.002230098  0.000398090
    -0.125743467 14.117276271  0.001474189    -0.000067053  0.070834574  0.000211807
    -0.023142753 -0.044287491 14.803756889    -0.000005756 -0.000007105  0.067550390

 POSITION                                       TOTAL-FORCE (eV/Angst)
 -----------------------------------------------------------------------------------
      1.94125      2.81487      9.38080         0.008042      0.002737      0.001019
      3.93108      2.08128      2.07380        -0.002181     -0.005854     -0.005125
      3.90720      6.76797     13.37587        -0.013671     -0.008455     -0.002864
      3.92815      5.22720      7.11571         0.009747      0.004996      0.004410
      1.93332      9.60120      0.72288        -0.000781      0.007744     -0.007716
     -0.04759     12.18931      3.24813        -0.004459     -0.007624      0.004291
     -0.08952     12.07219      7.65264        -0.006401     -0.000938      0.010185
     -0.03395      9.76121     13.83202         0.002347     -0.006184      0.004283
      3.94626      2.43031      4.96092        -0.000967     -0.002590     -0.000595
      1.94204      0.30904      3.48502        -0.001793     -0.003786      0.000284
      1.98702      0.70286      7.10355         0.002650      0.002315     -0.001517
      3.93091      5.23490      1.84514        -0.001512     -0.005337      0.000915
     -0.07544      9.36172      5.06266         0.002728     -0.000822     -0.000195
      1.93665      7.70715      3.01724        -0.002629      0.000303     -0.002294
      1.93243      7.35876      6.72920        -0.000995     -0.000854     -0.007929
     -0.08091     11.90792     11.67357         0.000762      0.012253      0.000475
      3.70283     13.84127      1.46925        -0.000772      0.000544     -0.001606
      1.93695      3.09178      2.94395         0.000154      0.000850     -0.001751
     -0.05940      6.49281      4.77576         0.000328      0.000674     -0.001106
      1.94544      3.58530      6.98739         0.000186      0.000757     -0.002883
      3.95195      1.15524      9.33288        -0.000931      0.000769      0.000873
      1.90572      5.20248     14.09372         0.000572      0.001305      0.000704
     -0.06007      8.09495      0.83247         0.001243     -0.002569      0.003197
      1.92354     10.61241      3.12722         0.001286      0.000058      0.000649
     -0.09923     13.55374      5.50653         0.000912     -0.000241      0.001080
      1.91720     10.10021      7.08068         0.000643     -0.000292      0.001489
     -0.06479      7.27681      8.72476        -0.000087      0.010047     -0.004477
      2.02814     11.39716     13.74723         0.000249     -0.001159     -0.002213
      3.89949      4.00865     13.76983         0.000398      0.000394     -0.001539
      1.93640      7.24960      0.21055         0.003210      0.002286      0.000575
      3.94479      2.79355      7.74878        -0.001990     -0.005048     -0.004190
      3.86386      1.17460     14.25042         0.000083     -0.001028      0.000360
      0.11247     12.38764     14.50562         0.000211     -0.000221     -0.001492
      2.22547     11.98083      1.31081         0.000215     -0.000715     -0.000463
      1.82992      0.22773      0.60267        -0.000702     -0.001321     -0.001639
     -0.07159      9.88587      2.24638         0.001523      0.000426     -0.000531
     -0.07754      9.48351      8.09131        -0.001007      0.003338      0.000919
      1.94784      9.81163     12.13638         0.000790      0.006228      0.001907
      1.91349      2.84739      0.30594         0.000094      0.002463      0.001817
      1.93958      4.91466      4.71485         0.000421     -0.000554      0.001843
      1.82713     14.05739     12.80200        -0.000066     -0.000445      0.001424
      1.91743      4.26410     11.72621        -0.000346      0.001109     -0.004121
      3.91925      2.13303     11.77469         0.000883      0.000733     -0.001571
      1.83759     13.68055      9.97048         0.001997      0.001464      0.000814
      1.91309     11.96032      5.36290         0.000115      0.000792     -0.001423
     -0.05141      8.75568     10.93876        -0.000919     -0.004897      0.004226
      1.91740     10.79100      9.59000         0.000302     -0.004188      0.000903
      1.93500      6.41970     10.05877         0.000118      0.000536      0.010597
 -----------------------------------------------------------------------------------
    total drift:                               -0.012432      0.030137     -0.014119
```

At a target of 5.00 GPa the points were:

```
point 1
DAV:  17    -0.510280064200E+03   -0.56465E-06   -0.11863E-06 16125   0.186E-02
   1 F= -.51028006E+03 E0= -.51028006E+03  d E =0.000000E+00
  in kB      46.99486    45.87401    47.05773    -0.11248    -0.34167    -0.03205
  largest force 136.6 meV/Å
point 2
DAV:  18    -0.510326595097E+03    0.11263E-05   -0.13575E-05 26355   0.559E-02
   1 F= -.51032660E+03 E0= -.51032660E+03  d E =0.000000E+00
  in kB      46.91827    46.65745    46.55803     0.01084     0.07863     0.13243
  largest force 84.9 meV/Å
point 3
DAV:  16    -0.510313986789E+03    0.21119E-05   -0.15700E-05 26055   0.818E-02
   1 F= -.51031399E+03 E0= -.51031399E+03  d E =0.000000E+00
  in kB      48.00797    47.90203    47.58649     0.02430     0.21661     0.06685
  largest force 110.5 meV/Å
point 4
DAV:  16    -0.510321468149E+03   -0.14780E-05   -0.91167E-06 20865   0.373E-02
   1 F= -.51032147E+03 E0= -.51032147E+03  d E =0.000000E+00
  in kB      47.48150    47.30283    47.23925     0.00638     0.25267    -0.05095
  largest force 97.4 meV/Å
point 5
DAV:  18    -0.510313122569E+03   -0.23768E-05   -0.53733E-06 18615   0.430E-02
   1 F= -.51031312E+03 E0= -.51031312E+03  d E =0.000000E+00
  in kB      46.82487    46.59195    47.11686    -0.01615     0.24606    -0.18748
  largest force 96.7 meV/Å
point 6
DAV:  17    -0.510267474861E+03   -0.35951E-06   -0.13331E-05 20820   0.424E-02
   1 F= -.51026747E+03 E0= -.51026747E+03  d E =0.000000E+00
  in kB      47.30509    48.14681    48.03283    -0.00196     1.42112    -0.08284
  largest force 410.2 meV/Å
point 7
DAV:  18    -0.510316100934E+03    0.21186E-05   -0.14152E-05 22695   0.556E-02
   1 F= -.51031610E+03 E0= -.51031610E+03  d E =0.000000E+00
  in kB      46.80896    46.55676    47.02593    -0.06081    -0.12099    -0.11364
  largest force 42.1 meV/Å
point 8
DAV:  14    -0.510293271890E+03   -0.26825E-06   -0.99447E-06 22110   0.320E-02
   1 F= -.51029327E+03 E0= -.51029327E+03  d E =0.000000E+00
  in kB      46.52595    46.30020    46.60919    -0.04912    -0.23012    -0.05819
  largest force 46.6 meV/Å
point 9
DAV:  12    -0.510285415907E+03    0.17544E-06   -0.29124E-06 16035   0.290E-02
   1 F= -.51028542E+03 E0= -.51028542E+03  d E =0.000000E+00
  in kB      47.49284    47.44939    47.58015    -0.03746     0.07589    -0.01345
  largest force 23.9 meV/Å
point 10
DAV:  10    -0.510285915123E+03    0.11106E-05   -0.55863E-06 20265   0.314E-02
   1 F= -.51028592E+03 E0= -.51028592E+03  d E =0.000000E+00
  in kB      46.72491    46.68112    46.71960    -0.01994     0.05052    -0.00113
  largest force 13.5 meV/Å
```

The last point's cell, positions and forces are:

```
  volume of cell :      805.96
      direct lattice vectors                 reciprocal lattice vectors
     3.964156705  0.007150109 -0.000559840     0.252256837  0.002045760  0.000461898
    -0.112530940 13.880076736 -0.018642705    -0.000129902  0.072045085  0.000317771
    -0.026296239 -0.064653769 14.647543671     0.000009476  0.000091774  0.068271255

 POSITION                                       TOTAL-FORCE (eV/Angst)
 -----------------------------------------------------------------------------------
      1.94198      2.55870      9.39070         0.000465      0.001932     -0.001033
      3.90520      2.08059      2.03391        -0.000516      0.002062      0.002268
      3.86768      6.70438     13.21165        -0.002457      0.003321      0.002051
     -0.04530      5.22684      6.89110        -0.001760     -0.003846     -0.002155
      1.91462      9.49158      0.73572         0.007285      0.000886     -0.010132
     -0.05492     12.03545      3.27510        -0.006614     -0.010936     -0.004279
     -0.09329     11.91850      7.68404         0.004906      0.003035     -0.006394
     -0.02846      9.55754     13.70393        -0.001357      0.003192      0.001800
      3.91797      2.44483      4.92631         0.000132      0.000338      0.003727
      1.92565      0.32674      3.46380        -0.001317      0.000314      0.000844
      1.97347      0.75948      7.06041         0.004609      0.001322      0.000224
      3.90047      5.17994      1.77091         0.002260      0.000603      0.000697
     -0.07103      9.26587      5.00962        -0.001232     -0.001537     -0.001520
      1.92104      7.62588      2.95289        -0.001298      0.000759     -0.000237
      1.92641      7.30663      6.58277        -0.002507      0.003281      0.000965
     -0.06627     11.60814     11.56196         0.001727     -0.000038      0.001843
      3.71679     13.62651      1.48622         0.000108     -0.001311     -0.000106
      1.92480      3.07419      2.91588        -0.000263     -0.000804      0.002075
     -0.05431      6.44582      4.67616        -0.000446      0.001516     -0.001604
      1.94128      3.70476      7.06708         0.000146     -0.001274      0.001062
      3.93273      1.04749      9.20451         0.000226     -0.000240      0.000174
      1.88886      5.17064     13.84755         0.000393     -0.001237     -0.000040
     -0.06249      7.98021      0.85358         0.000961     -0.000429      0.001299
      1.90555     10.47440      3.15098        -0.001185     -0.001123     -0.000429
     -0.09778     13.42202      5.48954        -0.000073      0.001128      0.000346
      1.90888      9.94459      7.00591        -0.000096      0.000869     -0.000757
     -0.05634      7.09058      8.62687        -0.000704     -0.008701     -0.002113
      2.01020     11.16458     13.60006        -0.001101      0.000275     -0.000221
      3.87056      3.97696     13.56064         0.000068     -0.001122      0.000436
      1.91893      7.20779      0.14756         0.001108     -0.004132      0.002801
      3.92638      2.82014      7.76234        -0.000969      0.004727      0.007423
      3.84507      1.12908     14.10418         0.000158     -0.002077      0.002540
      0.09941     12.14921     14.36573         0.000756     -0.000574      0.000766
      2.18376     11.81629      1.33340         0.000559     -0.001921     -0.000075
      1.84314      0.24677      0.60371        -0.000610     -0.001455      0.000197
     -0.07333      9.78433      2.23241         0.000809     -0.000568     -0.003350
     -0.06978      9.30701      7.99860        -0.000175     -0.000558     -0.001210
      1.94338      9.48742     12.07199         0.000281      0.007059     -0.004515
      1.90628      2.83199      0.24069         0.000154     -0.002727      0.003000
      1.93108      4.89014      4.61805        -0.000253      0.001297      0.002021
      1.82756     13.77935     12.64048         0.000127      0.000045     -0.002096
      1.90500      4.16496     11.53982         0.000815      0.004507     -0.001671
      3.89852      2.04874     11.64605         0.000647      0.002224      0.002754
      1.84785     13.32174      9.84149        -0.000003     -0.000954     -0.000270
      1.89830     11.83413      5.36627        -0.000041      0.000691      0.000558
     -0.04011      8.38690     10.85084        -0.000349     -0.002477      0.001359
      1.91359     10.44838      9.55123        -0.000225     -0.000633     -0.001181
      1.93010      5.61595      9.23653        -0.003149      0.005291      0.002158
 -----------------------------------------------------------------------------------
    total drift:                                0.041003      0.011324     -0.023353
```

Together, the points are:

| pressure (GPa) | volume (Å³/atom) | energy (meV/atom) | a, b, c (Å) | space group | Cu–P (Å) | In–P (Å) | Li–P (Å) | Na–P (Å) |
| --- | --- | --- | --- | --- | --- | --- | --- | --- |
| 0.000 | 18.330 | 0.00 | 4.0486, 14.4097, 15.0827 | P1 | 2.3310 | 2.6359 | 2.6145 | 3.0361 |
| 0.989 | 17.987 | 1.09 | 4.0289, 14.3050, 14.9814 | P1 | 2.3233 | 2.6234 | 2.6018 | 3.0123 |
| 3.017 | 17.389 | 8.53 | 3.9939, 14.1178, 14.8038 | P1 | 2.3099 | 2.6011 | 2.5781 | 2.9707 |
| 4.949 | 16.791 | 22.22 | 3.9642, 13.8805, 14.6477 | P1 | 2.3036 | 2.5908 | 2.5454 | 2.9380 |

By 3.02 GPa the crystal's lengths have changed by -1.74% on average, and its mean bond lengths by -0.90% for Cu–P, -1.32% for In–P, -1.39% for Li–P and -2.15% for Na–P. The columns of bonds follow the same pairs of atoms at every pressure, those that at rest are within 1.2 times an atom's nearest distance and under 1 Å longer than the sum of the covalent radii, or else under 1.1 times that sum, counting only a cation's distances to anions.

The Birch–Murnaghan equation of third order is P = (3K/2)(x⁷ − x⁵)[1 + (3/4)(K′ − 4)(x² − 1)], with x = (V₀/V)^(1/3). With V₀ held at 18.330 Å³/atom, a fit to 3 points gives K = 49.8 GPa and K′ = 5.32. It returns the pressures 0.000 0.989 3.017 GPa, and misses none by more than 0.000. A single crystal under pressure has the same stress everywhere, so K should equal Reuss's bound from the elastic tensor, which is 50.6 GPa.

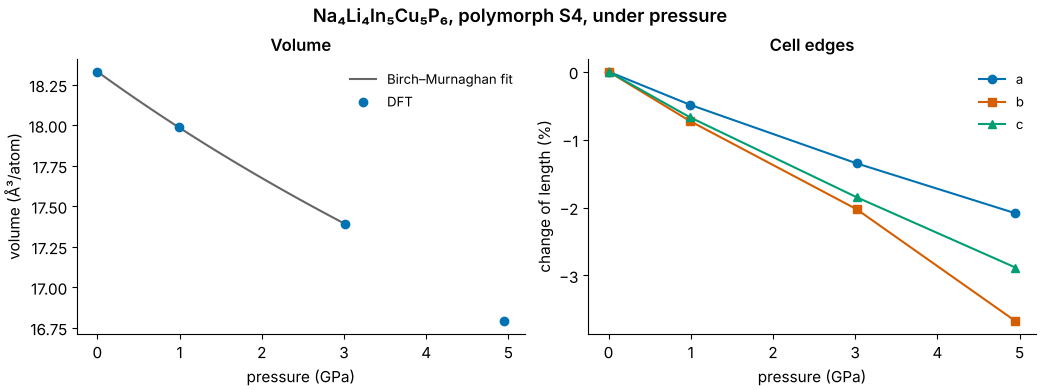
The volume of polymorph S4 against pressure (left), and the change in its cell's edges (right). That is the conventional P1 cell of these runs, whose a, b and c at rest are 4.05, 14.41 and 15.08 Å. At 4.95 GPa the volume is 8.4% smaller than at rest.

### As a strained film

The (0 0 1) planes are the lattice's most widely spaced, with the normal (0.00, 0.00, 1.00), and are the one orientation tried for a film. That plane is stretched or squeezed equally in all directions, as a substrate would hold it, with a positive misfit for a stretch, while the atoms, the thickness and the tilt of the cell's third axis relax. The cell is bulk crystal, with no surface or interface.

At a misfit of -2.0% the points were:

```
point 1
DAV:  16    -0.511099852371E+03   -0.22876E-05   -0.20538E-06 16590   0.243E-02
   1 F= -.51109985E+03 E0= -.51109985E+03  d E =0.000000E+00
  in kB      23.75239    13.60860    -3.91787     0.99068    -0.30559    -0.05380
  largest force 54.6 meV/Å
point 2
DAV:  14    -0.511103877615E+03   -0.22454E-05   -0.99558E-06 21960   0.593E-02
   1 F= -.51110388E+03 E0= -.51110388E+03  d E =0.000000E+00
  in kB      24.57138    15.16280    -2.60130     1.15828     0.10689    -0.00151
  largest force 42.0 meV/Å
point 3
DAV:  17    -0.511105292321E+03   -0.59468E-06   -0.10124E-06 14685   0.158E-02
   1 F= -.51110529E+03 E0= -.51110529E+03  d E =0.000000E+00
  in kB      24.48562    14.72098    -2.56431     1.02297     0.06560    -0.01641
  largest force 18.8 meV/Å
point 4
DAV:  10    -0.511105717119E+03    0.16333E-05   -0.39128E-06 17910   0.350E-02
   1 F= -.51110572E+03 E0= -.51110572E+03  d E =0.000000E+00
  in kB      24.07241    14.40547    -2.88314     1.02994     0.00760    -0.01781
  largest force 18.5 meV/Å
point 5
DAV:  12    -0.511105883366E+03    0.12717E-05   -0.21665E-06 15045   0.319E-02
   1 F= -.51110588E+03 E0= -.51110588E+03  d E =0.000000E+00
  in kB      24.37387    14.77418    -2.42292     1.08368    -0.03050     0.01315
  largest force 20.9 meV/Å
point 6
DAV:   9    -0.511105996247E+03   -0.13909E-05   -0.11044E-05 24315   0.347E-02
   1 F= -.51110600E+03 E0= -.51110600E+03  d E =0.000000E+00
  in kB      24.07974    14.43910    -2.78347     1.04396     0.00622    -0.01713
  largest force 8.7 meV/Å
point 7
DAV:  10    -0.511105676810E+03   -0.23145E-05   -0.37750E-06 16740   0.301E-02
   1 F= -.51110568E+03 E0= -.51110568E+03  d E =0.000000E+00
  in kB      25.01918    15.37577    -1.78970     1.06844     0.03143    -0.01264
  largest force 24.6 meV/Å
point 8
DAV:   9    -0.511106020512E+03    0.96924E-06   -0.52816E-06 19410   0.306E-02
   1 F= -.51110602E+03 E0= -.51110602E+03  d E =0.000000E+00
  in kB      24.21973    14.55868    -2.65729     1.04671     0.01569     0.00402
  largest force 10.9 meV/Å
point 9
DAV:   8    -0.511106032645E+03    0.18486E-05   -0.35011E-06 17775   0.309E-02
   1 F= -.51110603E+03 E0= -.51110603E+03  d E =0.000000E+00
  in kB      24.63719    15.00189    -2.24721     1.06112    -0.00369    -0.00695
  largest force 7.8 meV/Å
```

The last point's cell, positions and forces are:

```
  volume of cell :      857.56
      direct lattice vectors                 reciprocal lattice vectors
     3.967609108 -0.000968451  0.000243366     0.252041551  0.002528625  0.000390782
    -0.141698624 14.120783165  0.019900218     0.000017279  0.070817611  0.000116821
    -0.023479098 -0.025244060 15.306586958    -0.000004030 -0.000092111  0.065331193

 POSITION                                       TOTAL-FORCE (eV/Angst)
 -----------------------------------------------------------------------------------
      1.94685      2.95106      9.67000         0.000892     -0.002414      0.000682
      3.90645      2.04621      2.14708        -0.000665     -0.000004      0.000104
      3.86638      6.76107     13.88410        -0.000732      0.002723     -0.000361
     -0.05095      5.20085      7.34165         0.000881      0.001147      0.000530
      1.90345      9.61943      0.76943        -0.000434     -0.002573      0.002545
     -0.07603     12.18470      3.35353         0.000142      0.000239      0.000196
     -0.10447     12.01635      7.81644        -0.002456      0.004298      0.004705
     -0.05786      9.74591     14.29377         0.000271      0.000719     -0.001041
      3.92289      2.39563      5.12128        -0.002171     -0.000648      0.002184
      1.94070      0.28589      3.55019         0.000117      0.001120      0.000100
      1.98272      0.64355      7.39109         0.001158     -0.003894      0.002630
      3.89887      5.20237      1.92178        -0.000147      0.001119      0.001772
     -0.08635      9.35996      5.25152         0.000347      0.001640     -0.000867
      1.91341      7.68368      3.12722        -0.000235      0.000416      0.000274
      1.91677      7.36538      7.00325        -0.003223     -0.003699      0.001455
     -0.10594     11.95476     12.11378         0.000728      0.000845      0.000642
      3.68744     13.79748      1.50568        -0.000557      0.001211      0.001076
      1.92532      3.10844      3.02061         0.000191      0.000247      0.000042
     -0.05509      6.49232      4.98081         0.000071      0.000953      0.000144
      1.94339      3.52777      7.16282        -0.000672      0.001224      0.000644
      3.92978      1.25435      9.70489        -0.000251      0.000346      0.000004
      1.88815      5.22127     14.58033        -0.000326      0.001721     -0.000829
     -0.07472      8.09634      0.88706        -0.000076      0.000801      0.000609
      1.89340     10.60438      3.23232         0.000433      0.000524      0.001034
     -0.10817     13.54838      5.67009        -0.000086      0.001889      0.000577
      1.89210     10.14269      7.35010         0.000860      0.000021      0.000582
     -0.07604      7.27941      9.06192        -0.000694     -0.001634     -0.001251
      1.98230     11.39858     14.21560         0.000186      0.000697     -0.000147
      3.87096      4.01859     14.25829         0.000870     -0.001821     -0.006387
      1.90846      7.23199      0.26120         0.000144     -0.000954     -0.002602
     -0.03755      2.76625      7.98721         0.002052      0.002387      0.001809
      3.84654      1.21135     14.74292         0.001636     -0.003590     -0.004941
      0.06937     12.36245     15.02667        -0.002632      0.001798     -0.003693
      2.14390     12.00115      1.39831        -0.003962      0.000857      0.000489
      1.83871      0.21922      0.58817         0.002849     -0.000713     -0.001963
     -0.08882      9.86019      2.35155        -0.001216     -0.001737      0.005278
     -0.09009      9.47842      8.37347        -0.001948      0.007162      0.002312
      1.90965      9.87253     12.52292         0.000603     -0.004134      0.000460
      1.90275      2.85318      0.34122         0.001368     -0.000233     -0.000041
      1.93032      4.89244      4.88283         0.001792      0.002189     -0.000454
      1.79392     14.09400     13.29232         0.000856     -0.002428     -0.002055
      1.90254      4.32487     12.17518         0.000515     -0.000643     -0.002826
      3.89220      2.16838     12.20804         0.000646     -0.003078     -0.002007
      1.80766     13.78317     10.40144         0.001172     -0.003460     -0.002836
      1.88596     11.93809      5.51572         0.001471      0.000070     -0.000747
     -0.07518      8.83655     11.26357        -0.000314     -0.001731      0.001573
      1.88625     10.88453      9.89385        -0.002193     -0.000261      0.000018
      1.90814      6.49283     10.47439         0.002738      0.001285      0.000577
 -----------------------------------------------------------------------------------
    total drift:                               -0.016221     -0.035795      0.052754
```

At a misfit of +2.0% the points were:

```
point 1
DAV:  15    -0.511120957655E+03    0.15141E-05   -0.37676E-06 18225   0.300E-02
   1 F= -.51112096E+03 E0= -.51112096E+03  d E =0.000000E+00
  in kB     -26.18052   -17.14292    -0.43216    -0.72273     0.21021    -0.07952
  largest force 41.5 meV/Å
point 2
DAV:  15    -0.511124058048E+03   -0.62279E-06   -0.11804E-06 15585   0.200E-02
   1 F= -.51112406E+03 E0= -.51112406E+03  d E =0.000000E+00
  in kB     -27.23807   -18.52526    -2.97109    -0.66593    -0.20104     0.02828
  largest force 33.5 meV/Å
point 3
DAV:  16    -0.511125708475E+03   -0.17562E-05   -0.77732E-07 14820   0.200E-02
   1 F= -.51112571E+03 E0= -.51112571E+03  d E =0.000000E+00
  in kB     -27.43060   -18.58324    -2.91231    -0.65708     0.00269     0.00308
  largest force 19.3 meV/Å
point 4
DAV:  12    -0.511125570138E+03   -0.42597E-06   -0.25673E-06 15345   0.285E-02
   1 F= -.51112557E+03 E0= -.51112557E+03  d E =0.000000E+00
  in kB     -27.16730   -18.17733    -2.31378    -0.67508     0.04464    -0.02302
  largest force 25.2 meV/Å
point 5
DAV:  12    -0.511126257916E+03   -0.79142E-06   -0.19642E-06 15195   0.255E-02
   1 F= -.51112626E+03 E0= -.51112626E+03  d E =0.000000E+00
  in kB     -27.20080   -18.35894    -2.50842    -0.67436    -0.00667     0.00873
  largest force 8.9 meV/Å
point 6
DAV:  10    -0.511126307570E+03    0.18063E-05   -0.18439E-06 15045   0.326E-02
   1 F= -.51112631E+03 E0= -.51112631E+03  d E =0.000000E+00
  in kB     -26.94858   -18.08975    -2.26707    -0.67213    -0.00525     0.00503
  largest force 17.4 meV/Å
point 7
DAV:   9    -0.511126334686E+03    0.12339E-05   -0.24119E-06 16035   0.240E-02
   1 F= -.51112633E+03 E0= -.51112633E+03  d E =0.000000E+00
  in kB     -27.24153   -18.36076    -2.55353    -0.67732    -0.00405    -0.01626
  largest force 15.2 meV/Å
point 8
DAV:  13    -0.511125924806E+03   -0.14388E-05   -0.14964E-06 14910   0.177E-02
   1 F= -.51112592E+03 E0= -.51112592E+03  d E =0.000000E+00
  in kB     -27.47855   -18.47374    -2.81288    -0.68026    -0.00809    -0.04031
  largest force 21.3 meV/Å
point 9
DAV:  12    -0.511126400012E+03    0.41087E-06   -0.17071E-06 14325   0.270E-02
   1 F= -.51112640E+03 E0= -.51112640E+03  d E =0.000000E+00
  in kB     -27.15315   -18.23773    -2.44445    -0.67844    -0.00612    -0.02304
  largest force 7.4 meV/Å
```

The last point's cell, positions and forces are:

```
  volume of cell :      903.45
      direct lattice vectors                 reciprocal lattice vectors
     4.129551570 -0.001008567  0.003349722     0.242157460  0.002429973  0.000218158
    -0.147470891 14.697166939 -0.011651781     0.000016399  0.068040703  0.000270027
    -0.012817590 -0.059072282 14.885655624    -0.000054480  0.000052712  0.067178930

 POSITION                                       TOTAL-FORCE (eV/Angst)
 -----------------------------------------------------------------------------------
      2.00754      2.87878      9.44838         0.001955      0.000920      0.001878
      4.04656      2.14053      2.10514        -0.000587     -0.000348      0.000447
      4.04352      6.91658     13.54735        -0.001849      0.000710     -0.001014
      4.06651      5.38231      7.23818        -0.000206      0.002056     -0.001083
      2.00225      9.96028      0.64538        -0.000551     -0.000349     -0.001414
     -0.02545     12.64855      3.12035        -0.000040      0.000657     -0.000849
     -0.08506     12.44635      7.57210        -0.000342     -0.002349     -0.007026
     -0.03651     10.19997     13.85734         0.000097      0.001749     -0.001161
      4.07639      2.52051      4.99830        -0.000321     -0.000168      0.001087
      2.00289      0.27645      3.49771        -0.000315     -0.000297      0.001014
      2.06440      0.67868      7.08394         0.001404     -0.000856      0.000493
      4.05402      5.40447      1.91712        -0.000837      0.002023      0.001903
     -0.07820      9.68953      5.05890         0.000625     -0.000303     -0.000994
      1.99676      8.00895      3.03235        -0.000057      0.000227     -0.000343
      1.99710      7.65019      6.83383        -0.000280     -0.002567      0.000858
     -0.08489     12.49052     11.71501         0.000584      0.001269      0.000667
      3.73328     14.42851      1.37596        -0.001129      0.000366      0.000133
      1.98884      3.14794      3.00554        -0.000478      0.000553      0.000726
     -0.06286      6.63690      4.83315        -0.000202      0.000293      0.000008
      2.01309      3.63933      7.03963         0.000120     -0.001070     -0.000128
      4.07851      1.23858      9.43374         0.000622     -0.000920      0.001055
      1.96417      5.34554     14.26961        -0.000456      0.000904      0.000121
     -0.06542      8.42189      0.78131        -0.000079      0.000724     -0.000356
      1.99993     11.03358      3.01738        -0.000296      0.000519      0.000312
     -0.09134     13.94551      5.46400         0.000516     -0.000741      0.000243
      1.98356     10.48763      7.09125         0.000656     -0.000913      0.000082
     -0.06989      7.65115      8.85632        -0.000065     -0.002005     -0.000081
      2.11554     11.91177     13.78312        -0.000038      0.000827     -0.000314
      4.01942      4.14860     13.94827         0.000401      0.000039     -0.003199
      1.99635      7.49913      0.24938        -0.000452      0.001086     -0.001146
      4.07915      2.87095      7.80237         0.000410     -0.002361      0.000475
      3.96348      1.23543     14.34396         0.000188     -0.000134      0.000224
      0.19160     12.87735     14.59741         0.000546      0.000554     -0.000271
      2.35519     12.45373      1.21543        -0.000727      0.000833      0.000143
      1.81726      0.23732      0.60936         0.000542      0.000501      0.000389
     -0.06959     10.24313      2.20254         0.000336      0.001060     -0.001221
     -0.07936      9.84903      8.09228         0.000747     -0.003347      0.001246
      2.01037     10.37515     12.12028         0.000452     -0.001175      0.000384
      1.94989      2.93470      0.33670        -0.001693      0.001598      0.002960
      2.00216      5.05148      4.78488        -0.000546      0.000894      0.002022
      2.01284      0.00890     12.88163        -0.001460      0.001464      0.000999
      1.97565      4.51877     11.81012        -0.001420     -0.001414      0.002872
      4.03999      2.31080     11.88188        -0.001106      0.000399     -0.000212
      1.87608     14.32081     10.01304         0.000696     -0.000121     -0.000572
      1.98971     12.35623      5.29855         0.001472     -0.000875     -0.002136
     -0.05825      9.28569     10.98827         0.001379     -0.000119      0.000605
      1.97774     11.31986      9.58005         0.001214      0.000450     -0.001085
      1.99590      6.89631     10.28755         0.000573     -0.000245      0.001260
 -----------------------------------------------------------------------------------
    total drift:                                0.031045      0.003705     -0.033082
```

The stress that the unstrained cell keeps does work on any strain, which would favour one sign. So the strain energy is the energy less V₀ σ₀:ε, where ε is the whole strain of the relaxed cell. Together, the points are:

| misfit (%) | energy (meV/atom) | strain energy (meV/atom) | from the elastic tensor (meV/atom) | mean tension in the plane (GPa) | strain along the normal (%) | space group |
| --- | --- | --- | --- | --- | --- | --- |
| -2.0 | 5.14 | 5.08 | 4.93 | -2.242 | 1.48 | P1 |
| 0.0 | 0.00 | 0.00 | 0.00 | 0.000 | 0.00 | P1 |
| 2.0 | 4.71 | 4.77 | 4.93 | 2.023 | -1.31 | P1 |

The elastic tensor gives this plane a biaxial modulus M of 107.8 GPa, an energy of M e² per volume, and a strain along the normal of -0.69 e. The strain energies depart from that as the response stops being linear.

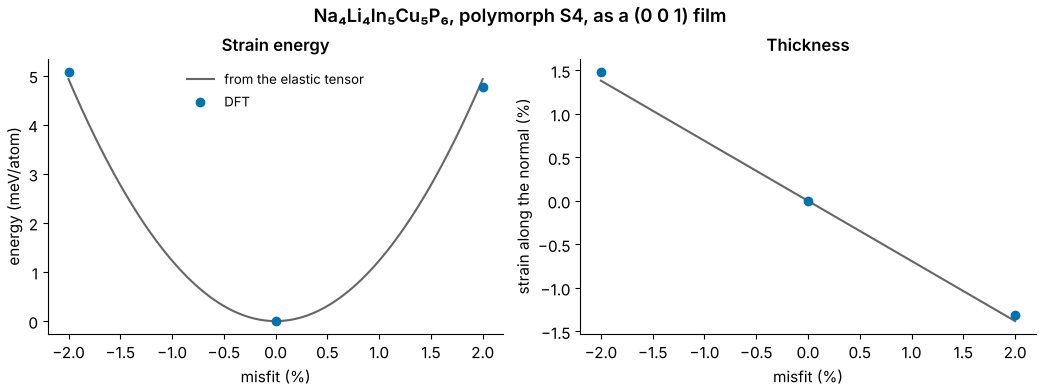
The strain energy of polymorph S4 when its (0 0 1) plane is stretched or squeezed equally in all directions (left), and its strain along the normal (right). The grey lines are what the elastic tensor predicts.

Between 3.02 and 4.95 GPa an atom of In moves by 0.98 Å, so the structure has rearranged, and any fits, slopes and changes of lengths use only the points before that.

### How far to trust it

These runs follow this polymorph alone, in its own cell and symmetry, so they would miss most transitions.
